# The statistical mechanics of Yb8Sm4Eu15

Yb8Sm4Eu15 is treated as an alloy, with no charges. This works out the orderings within each of its polymorphs, which polymorph is lowest at each temperature, and whether it would split into other compounds. These energies come from a learned interatomic potential, not from DFT, and are for static structures at zero pressure. Heights are in meV per atom above the lowest state that the search found. A structure is given by its space group, its conventional cell in Å and degrees, and one atom of each site, with its Wyckoff position and fractional coordinates. Wave vectors and meshes refer to the primitive cell that was calculated, which isn't always the one printed. An atom's neighbours are those within 1.2 times the distance of its nearest, with each distance scaled by the two atoms' covalent radii, and any within the sum of those radii.

## Exchanges

The energy in eV to exchange two atoms and relax, from the cheapest to the dearest exchange tried:
In S2, in a cell of 54 atoms: Sm with Eu, 0.19 to 0.31; Sm with Yb, 0.04 to 0.26; Eu with Yb, 0.00 to 0.03.
In S430, in a cell of 54 atoms: Sm with Eu, 0.21 to 0.36; Sm with Yb, 0.07 to 0.28; Eu with Yb, 0.00 to 0.07.
In S4374, in a cell of 54 atoms: Sm with Eu, 0.09 to 0.16; Sm with Yb, 0.06 to 0.16; Eu with Yb, 0.01 to 0.04.

## Framework F1

Framework F1 was taken from state S2. In its cell of 54 atoms, Sm, Eu and Yb share sites, which gives 1031615430415877967660 arrangements. With the shared sites taken as alike it has space group R3m, and 4 symmetry operations map the cell on itself. 5095 distinct ones were relaxed. A lattice cluster expansion proposed most of them, by importance sampling, but every energy is the potential's own.

At 300 K, kT = 0.02585 eV. For F1, the 10 largest terms g exp(−ΔE/kT), with ΔE in eV for the cell of 54 atoms above its lowest ordering, and g the number of arrangements that an ordering stands for:
9.173e+11 × exp(−0.0898/0.02585) = 2.844e+10
7.514e+11 × exp(−0.0925/0.02585) = 2.099e+10
3.819e+11 × exp(−0.0786/0.02585) = 1.824e+10
5.793e+12 × exp(−0.1490/0.02585) = 1.816e+10
4.103e+12 × exp(−0.1445/0.02585) = 1.533e+10
3.35e+13 × exp(−0.1996/0.02585) = 1.486e+10
2.878e+11 × exp(−0.0791/0.02585) = 1.352e+10
4.144e+12 × exp(−0.1502/0.02585) = 1.243e+10
2.778e+11 × exp(−0.0806/0.02585) = 1.228e+10
1.369e+11 × exp(−0.0625/0.02585) = 1.218e+10
The other 5085 orderings add 1.58e+12.
Z = 1.746e+12, so F = −kT ln Z = -0.7287 eV for the cell, or -13.50 meV/atom. The mean ΔE is 0.1238 eV, so S = ln Z + ⟨ΔE⟩/kT = 28.189 + 4.787 = 32.976 k for the cell, against ln 1031615430415877967660 = 48.386 k for a random arrangement.

At 900 K, kT = 0.07756 eV. For F1, the 10 largest terms g exp(−ΔE/kT), with ΔE in eV for the cell of 54 atoms above its lowest ordering, and g the number of arrangements that an ordering stands for:
1.837e+17 × exp(−0.6267/0.07756) = 5.686e+13
1.794e+16 × exp(−0.4508/0.07756) = 5.361e+13
2.466e+17 × exp(−0.6573/0.07756) = 5.142e+13
1.834e+17 × exp(−0.6351/0.07756) = 5.089e+13
8.545e+16 × exp(−0.5772/0.07756) = 5.006e+13
1.13e+17 × exp(−0.6042/0.07756) = 4.676e+13
1.943e+17 × exp(−0.6513/0.07756) = 4.38e+13
8.701e+16 × exp(−0.5927/0.07756) = 4.177e+13
2.23e+17 × exp(−0.6675/0.07756) = 4.075e+13
1.849e+17 × exp(−0.6540/0.07756) = 4.024e+13
The other 5085 orderings add 2.776e+16.
Z = 2.823e+16, so F = −kT ln Z = -2.9378 eV for the cell, or -54.40 meV/atom. The mean ΔE is 0.7171 eV, so S = ln Z + ⟨ΔE⟩/kT = 37.879 + 9.246 = 47.125 k for the cell, against ln 1031615430415877967660 = 48.386 k for a random arrangement.

For F1 against temperature: the mean energy and the free energy of the arrangements (meV/atom above the lowest state, without vibrations), their entropy and heat capacity (k per atom), the lowest ordering's share, and the Warren–Cowley parameters of nearest shared sites (Sm-Eu, Sm-Yb, Eu-Yb), which are negative where unlike neighbours are commoner than by chance. Where the atoms' sizes differ much, that shell can miss the longer bonds, and since the parameters are normalised by the overall composition they can then pass their usual bounds. An ordering's symmetry copies count as arrangements here. A random arrangement's entropy is 0.896 k per atom.
100 K: E +0.9, F -3.7, S 0.533, C 0.049, lowest under 0.05%, α 0.90 0.77 -0.10; 100% rests on samples worth 67 independent ones
200 K: E +1.3, F -8.5, S 0.565, C 0.058, lowest under 0.05%, α 0.89 0.76 -0.04; 100% rests on samples worth 180 independent ones
300 K: E +2.3, F -13.5, S 0.611, C 0.202, lowest under 0.05%, α 0.85 0.68 0.00; 100% rests on samples worth 271 independent ones
450 K: E +6.4, F -22.2, S 0.736, C 0.362, lowest under 0.05%, α 0.68 0.46 0.05; 100% rests on samples worth 468 independent ones
600 K: E +10.2, F -32.3, S 0.822, C 0.216, lowest under 0.05%, α 0.50 0.30 0.09; 100% rests on samples worth 772 independent ones
750 K: E +12.2, F -43.2, S 0.857, C 0.110, lowest under 0.05%, α 0.40 0.22 0.11; 100% rests on samples worth 1087 independent ones
900 K: E +13.3, F -54.4, S 0.873, C 0.063, lowest under 0.05%, α 0.34 0.19 0.12; 100% rests on samples worth 1298 independent ones
1050 K: E +13.9, F -65.7, S 0.880, C 0.040, lowest under 0.05%, α 0.30 0.17 0.13; 100% rests on samples worth 1408 independent ones
1200 K: E +14.4, F -77.1, S 0.885, C 0.027, lowest under 0.05%, α 0.28 0.16 0.13; 100% rests on samples worth 1453 independent ones
1500 K: E +14.9, F -100.1, S 0.889, C 0.015, lowest under 0.05%, α 0.25 0.15 0.14; 100% rests on samples worth 1456 independent ones
1800 K: E +15.2, F -123.1, S 0.892, C 0.009, lowest under 0.05%, α 0.23 0.15 0.14; 100% rests on samples worth 1420 independent ones

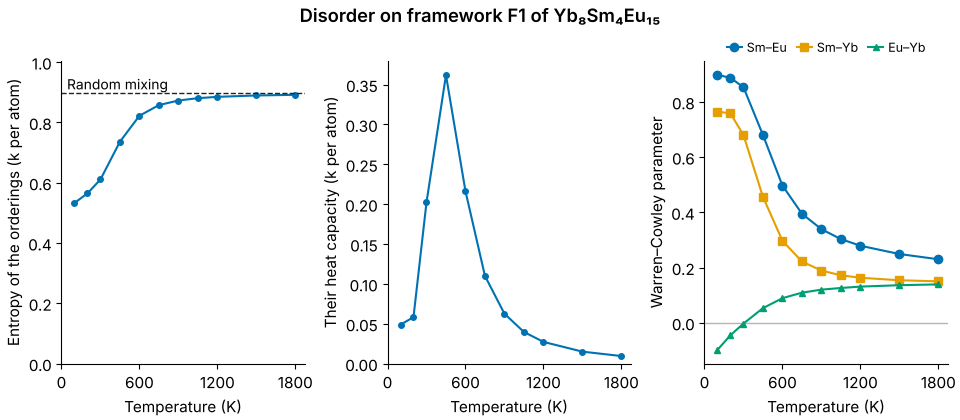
The orderings of framework F1 in equilibrium, without vibrations. Their entropy is 0.611 k per atom at 300 K and 0.873 at 900 K, against 0.896 for random mixing. A negative Warren–Cowley parameter means that unlike neighbours are commoner than by chance.

The lowest ordering of F1:
P1; a 3.852, b 6.668, c 84.669, α 90.8, β 91.3, γ 90.0
Yb 0.813 0.867 0.627
Yb 0.417 0.404 0.834
Yb 0.795 0.529 0.591
Yb 0.550 0.113 0.099
Yb 0.331 0.040 0.663
Yb 0.088 0.627 0.174
Yb 0.313 0.369 0.627
Yb 0.012 0.600 0.023
Yb 0.238 0.343 0.477
Yb 0.936 0.575 0.871
Yb 0.831 0.540 0.663
Yb 0.627 0.472 0.250
Yb 0.163 0.317 0.326
Yb 0.701 0.830 0.402
Yb 0.474 0.088 0.947
Yb 0.776 0.855 0.553
Sm 0.866 0.552 0.731
Sm 0.900 0.563 0.799
Sm 0.382 0.391 0.765
Sm 0.349 0.380 0.698
Sm 0.365 0.052 0.731
Sm 0.399 0.066 0.799
Sm 0.882 0.891 0.765
Sm 0.848 0.880 0.698
Eu 0.530 0.773 0.061
Eu 0.200 0.331 0.402
Eu 0.644 0.146 0.288
Eu 0.974 0.588 0.947
Eu 0.681 0.490 0.364
Eu 0.455 0.416 0.909
Eu 0.569 0.787 0.137
Eu 0.107 0.301 0.213
Eu 0.276 0.358 0.553
Eu 0.720 0.502 0.440
Eu 0.493 0.761 0.985
Eu 0.258 0.016 0.516
Eu 0.145 0.643 0.288
Eu 0.588 0.128 0.174
Eu 0.182 0.990 0.364
Eu 0.512 0.101 0.023
Eu 0.955 0.916 0.910
Eu 0.738 0.844 0.477
Eu 0.436 0.076 0.872
Eu 0.295 0.027 0.590
Eu 0.125 0.971 0.250
Eu 0.606 0.798 0.212
Eu 0.220 0.002 0.439
Eu 0.663 0.817 0.326
Eu 0.992 0.261 0.985
Eu 0.758 0.516 0.515
Eu 0.050 0.615 0.099
Eu 0.032 0.273 0.061
Eu 0.069 0.287 0.136
Eu 0.917 0.903 0.834
Yb has 12 neighbours at 3.70–3.94 Å; Sm has 12 neighbours at 3.59–3.87 Å; Eu has 12 neighbours at 3.74–3.94 Å.
Volume 40.26 Å³/atom. Energy 0.0 meV/atom.

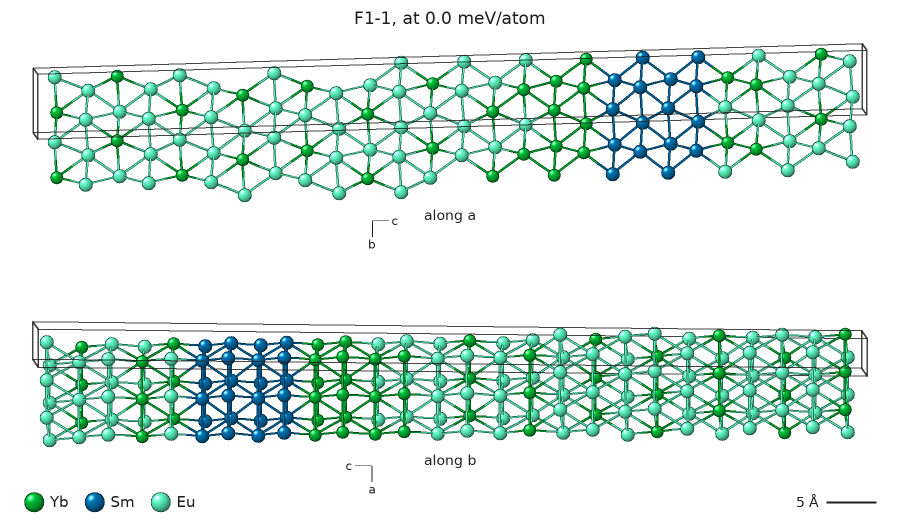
F1-1, at 0.0 meV/atom, seen along a (above) and along b (below), with its conventional cell outlined.

The special quasirandom structure of F1, relaxed:
P1; a 3.850, b 6.700, c 84.913, α 90.7, β 91.3, γ 90.0
Yb 0.634 0.952 0.270
Yb 0.596 0.938 0.197
Yb 0.799 0.670 0.600
Yb 0.743 0.981 0.489
Yb 0.410 0.874 0.824
Yb 0.189 0.136 0.379
Yb 0.874 0.026 0.749
Yb 0.780 0.994 0.563
Yb 0.337 0.179 0.676
Yb 0.967 0.724 0.936
Yb 0.928 0.713 0.861
Yb 0.207 0.475 0.416
Yb 0.762 0.660 0.526
Yb 0.171 0.459 0.343
Yb 0.373 0.530 0.749
Yb 0.078 0.098 0.160
Sm 0.115 0.109 0.233
Sm 0.153 0.122 0.306
Sm 0.356 0.856 0.713
Sm 0.021 0.417 0.048
Sm 0.725 0.646 0.452
Sm 0.004 0.732 0.011
Sm 0.579 0.600 0.160
Sm 0.689 0.631 0.379
Eu 0.134 0.445 0.270
Eu 0.096 0.437 0.196
Eu 0.615 0.612 0.233
Eu 0.653 0.622 0.307
Eu 0.467 0.223 0.936
Eu 0.318 0.507 0.638
Eu 0.541 0.587 0.085
Eu 0.429 0.212 0.861
Eu 0.891 0.702 0.786
Eu 0.280 0.497 0.563
Eu 0.504 0.237 0.011
Eu 0.855 0.354 0.712
Eu 0.819 0.007 0.638
Eu 0.485 0.895 0.974
Eu 0.041 0.090 0.085
Eu 0.262 0.156 0.526
Eu 0.560 0.925 0.124
Eu 0.706 0.970 0.415
Eu 0.391 0.200 0.786
Eu 0.244 0.487 0.489
Eu 0.948 0.388 0.898
Eu 0.448 0.885 0.898
Eu 0.671 0.962 0.343
Eu 0.910 0.375 0.823
Eu 0.986 0.399 0.974
Eu 0.061 0.427 0.124
Eu 0.837 0.683 0.676
Eu 0.299 0.168 0.600
Eu 0.522 0.912 0.048
Eu 0.225 0.146 0.452
Yb has 12 neighbours at 3.77–3.93 Å; Sm has 12 neighbours at 3.76–3.89 Å; Eu has 12 neighbours at 3.78–3.96 Å.
Volume 40.55 Å³/atom. Energy +17.6 meV/atom.

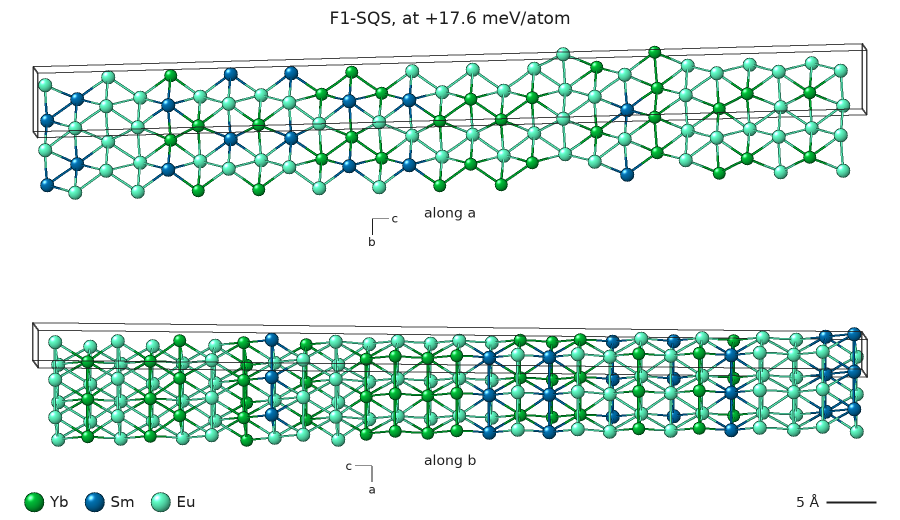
F1-SQS, at +17.6 meV/atom, seen along a (above) and along b (below), with its conventional cell outlined.

## Framework F2

Framework F2 was taken from state S430. In its cell of 54 atoms, Sm, Eu and Yb share sites, which gives 1031615430415877967660 arrangements. With the shared sites taken as alike it has space group Cm, and 2 symmetry operations map the cell on itself. 2088 distinct ones were relaxed. A lattice cluster expansion proposed most of them, by importance sampling, but every energy is the potential's own. In 208 the atoms left the framework as they relaxed.

At 300 K, kT = 0.02585 eV. For F2, the 10 largest terms g exp(−ΔE/kT), with ΔE in eV for the cell of 54 atoms above its lowest ordering, and g the number of arrangements that an ordering stands for:
1.702e+13 × exp(−0.2984/0.02585) = 1.652e+08
2.592e+13 × exp(−0.3266/0.02585) = 8.437e+07
1.207e+11 × exp(−0.1934/0.02585) = 6.797e+07
4.073e+11 × exp(−0.2399/0.02585) = 3.805e+07
6.402e+09 × exp(−0.1358/0.02585) = 3.355e+07
3.566e+12 × exp(−0.2997/0.02585) = 3.292e+07
8.906e+10 × exp(−0.2069/0.02585) = 2.975e+07
9.132e+11 × exp(−0.2672/0.02585) = 2.965e+07
2.669e+10 × exp(−0.1763/0.02585) = 2.914e+07
1.404e+11 × exp(−0.2200/0.02585) = 2.823e+07
The other 2078 orderings add 1.582e+09.
Z = 2.121e+09, so F = −kT ln Z = -0.5552 eV for the cell, or -10.28 meV/atom. The mean ΔE is 0.2626 eV, so S = ln Z + ⟨ΔE⟩/kT = 21.475 + 10.156 = 31.631 k for the cell, against ln 1031615430415877967660 = 48.386 k for a random arrangement.

At 900 K, kT = 0.07756 eV. For F2, the 10 largest terms g exp(−ΔE/kT), with ΔE in eV for the cell of 54 atoms above its lowest ordering, and g the number of arrangements that an ordering stands for:
1.717e+17 × exp(−0.7251/0.07756) = 1.495e+13
7.234e+17 × exp(−0.8701/0.07756) = 9.705e+12
2.502e+17 × exp(−0.7888/0.07756) = 9.578e+12
6.518e+17 × exp(−0.8803/0.07756) = 7.672e+12
3.467e+17 × exp(−0.8319/0.07756) = 7.609e+12
1.649e+17 × exp(−0.7899/0.07756) = 6.223e+12
3.127e+17 × exp(−0.8399/0.07756) = 6.192e+12
9.336e+16 × exp(−0.7462/0.07756) = 6.191e+12
8.333e+17 × exp(−0.9181/0.07756) = 6.024e+12
6.675e+17 × exp(−0.9016/0.07756) = 5.964e+12
The other 2078 orderings add 1.118e+15.
Z = 1.198e+15, so F = −kT ln Z = -2.6927 eV for the cell, or -49.86 meV/atom. The mean ΔE is 0.9392 eV, so S = ln Z + ⟨ΔE⟩/kT = 34.719 + 12.110 = 46.829 k for the cell, against ln 1031615430415877967660 = 48.386 k for a random arrangement.

For F2 against temperature: the mean energy and the free energy of the arrangements (meV/atom above the lowest state, without vibrations), their entropy and heat capacity (k per atom), the lowest ordering's share, and the Warren–Cowley parameters of nearest shared sites (Sm-Eu, Sm-Yb, Eu-Yb), which are negative where unlike neighbours are commoner than by chance. Where the atoms' sizes differ much, that shell can miss the longer bonds, and since the parameters are normalised by the overall composition they can then pass their usual bounds. An ordering's symmetry copies count as arrangements here. A random arrangement's entropy is 0.896 k per atom.
100 K: E +4.8, F +1.3, S 0.402, C 0.131, lowest under 0.05%, α 0.90 0.28 0.05; 100% rests on samples worth 8 independent ones
200 K: E +6.1, F -2.6, S 0.504, C 0.191, lowest under 0.05%, α 0.84 0.28 -0.05; 100% rests on samples worth 48 independent ones
300 K: E +7.8, F -7.3, S 0.586, C 0.199, lowest under 0.05%, α 0.76 0.22 -0.06; 100% rests on samples worth 67 independent ones
450 K: E +11.0, F -15.5, S 0.685, C 0.350, lowest under 0.05%, α 0.60 0.11 -0.05; 100% rests on samples worth 102 independent ones
600 K: E +16.0, F -25.1, S 0.796, C 0.330, lowest under 0.05%, α 0.35 -0.04 -0.03; 100% rests on samples worth 210 independent ones
750 K: E +19.0, F -35.8, S 0.848, C 0.149, lowest under 0.05%, α 0.20 -0.07 -0.03; 100% rests on samples worth 305 independent ones
900 K: E +20.3, F -46.9, S 0.867, C 0.076, lowest under 0.05%, α 0.13 -0.07 -0.03; 100% rests on samples worth 392 independent ones
1050 K: E +21.1, F -58.2, S 0.876, C 0.046, lowest under 0.05%, α 0.09 -0.06 -0.03; 100% rests on samples worth 450 independent ones
1200 K: E +21.6, F -69.6, S 0.881, C 0.031, lowest under 0.05%, α 0.07 -0.06 -0.03; 100% rests on samples worth 483 independent ones
1500 K: E +22.2, F -92.4, S 0.887, C 0.017, lowest under 0.05%, α 0.04 -0.05 -0.03; 100% rests on samples worth 505 independent ones
1800 K: E +22.5, F -115.4, S 0.889, C 0.011, lowest under 0.05%, α 0.03 -0.04 -0.03; 100% rests on samples worth 504 independent ones

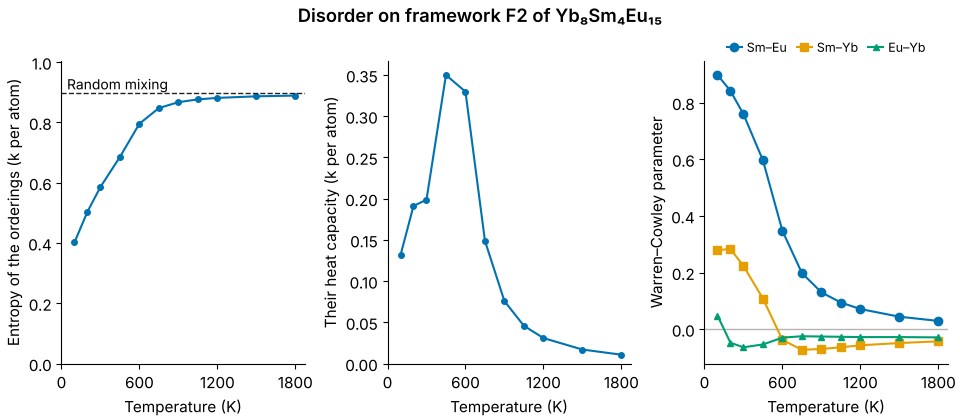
The orderings of framework F2 in equilibrium, without vibrations. Their entropy is 0.586 k per atom at 300 K and 0.867 at 900 K, against 0.896 for random mixing. A negative Warren–Cowley parameter means that unlike neighbours are commoner than by chance.

The lowest ordering of F2:
P1; a 7.244, b 7.244, c 46.707, α 86.6, β 87.0, γ 63.4
Yb 0.569 0.998 0.831
Yb 0.067 0.500 0.831
Yb 0.063 0.994 0.852
Yb 0.562 0.493 0.852
Yb 0.021 0.411 0.100
Yb 0.991 0.209 0.564
Yb 0.270 0.685 0.053
Yb 0.320 0.843 0.641
Yb 0.521 0.911 0.100
Yb 0.778 0.688 0.031
Yb 0.832 0.767 0.760
Yb 0.770 0.185 0.053
Yb 0.278 0.188 0.031
Yb 0.326 0.763 0.783
Yb 0.825 0.265 0.784
Yb 0.586 0.544 0.713
Sm 0.804 0.729 0.899
Sm 0.299 0.723 0.919
Sm 0.799 0.223 0.919
Sm 0.304 0.229 0.899
Sm 0.536 0.454 0.985
Sm 0.540 0.959 0.965
Sm 0.035 0.954 0.985
Sm 0.040 0.459 0.965
Eu 0.058 0.658 0.528
Eu 0.654 0.585 0.487
Eu 0.154 0.085 0.487
Eu 0.137 0.220 0.250
Eu 0.560 0.160 0.528
Eu 0.317 0.962 0.408
Eu 0.864 0.824 0.608
Eu 0.355 0.315 0.608
Eu 0.817 0.461 0.408
Eu 0.732 0.026 0.448
Eu 0.232 0.526 0.448
Eu 0.103 0.539 0.685
Eu 0.083 0.040 0.713
Eu 0.003 0.916 0.127
Eu 0.067 0.771 0.288
Eu 0.978 0.340 0.329
Eu 0.478 0.840 0.329
Eu 0.503 0.416 0.127
Eu 0.400 0.399 0.368
Eu 0.900 0.898 0.368
Eu 0.246 0.632 0.206
Eu 0.747 0.133 0.206
Eu 0.637 0.721 0.250
Eu 0.335 0.269 0.759
Eu 0.568 0.271 0.288
Eu 0.489 0.710 0.565
Eu 0.601 0.037 0.685
Eu 0.788 0.608 0.172
Eu 0.288 0.108 0.172
Eu 0.817 0.346 0.640
Yb has 10 to 12 neighbours at 3.64–4.23 Å; Sm has 12 neighbours at 3.60–3.80 Å; Eu has 10 to 14 neighbours at 3.70–4.56 Å (uncounted ones from 4.48).
Volume 40.48 Å³/atom. Energy +2.9 meV/atom.

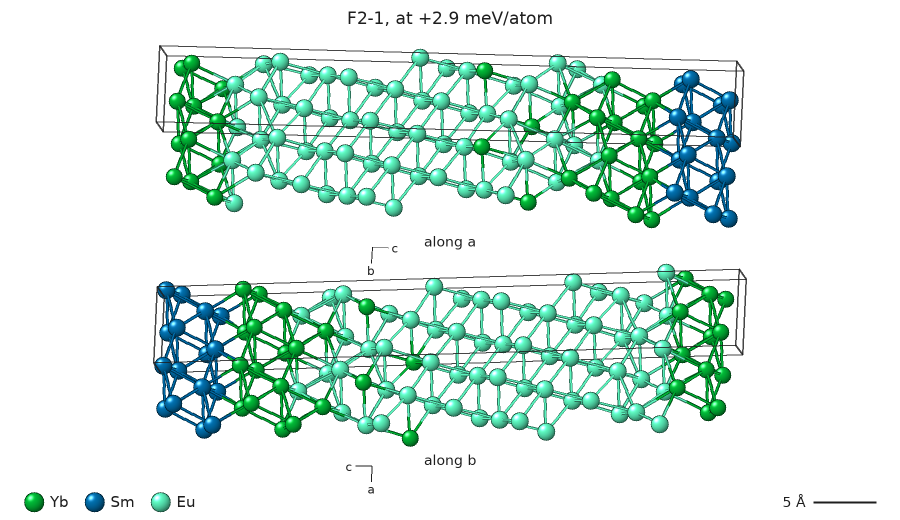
F2-1, at +2.9 meV/atom, seen along a (above) and along b (below), with its conventional cell outlined.

The special quasirandom structure of F2, relaxed:
P1; a 7.332, b 7.343, c 45.936, α 86.3, β 87.0, γ 62.9
Yb 0.227 0.348 0.891
Yb 0.960 0.575 0.966
Yb 0.049 0.711 0.528
Yb 0.308 0.969 0.480
Yb 0.575 0.740 0.409
Yb 0.012 0.156 0.697
Yb 0.362 0.980 0.338
Yb 0.069 0.759 0.383
Yb 0.541 0.698 0.553
Yb 0.488 0.119 0.819
Yb 0.691 0.289 0.064
Yb 0.421 0.042 0.110
Yb 0.192 0.306 0.039
Yb 0.692 0.806 0.039
Yb 0.746 0.382 0.770
Yb 0.250 0.884 0.770
Sm 0.281 0.443 0.601
Sm 0.309 0.485 0.456
Sm 0.808 0.980 0.456
Sm 0.016 0.658 0.672
Sm 0.617 0.809 0.183
Sm 0.484 0.609 0.842
Sm 0.781 0.431 0.625
Sm 0.195 0.794 0.064
Eu 0.722 0.340 0.917
Eu 0.220 0.835 0.917
Eu 0.722 0.846 0.891
Eu 0.457 0.565 0.992
Eu 0.458 0.076 0.966
Eu 0.956 0.064 0.992
Eu 0.808 0.474 0.480
Eu 0.740 0.648 0.259
Eu 0.544 0.210 0.528
Eu 0.782 0.936 0.600
Eu 0.077 0.237 0.409
Eu 0.933 0.014 0.139
Eu 0.828 0.034 0.303
Eu 0.867 0.487 0.336
Eu 0.433 0.516 0.139
Eu 0.568 0.259 0.382
Eu 0.656 0.249 0.219
Eu 0.159 0.752 0.219
Eu 0.241 0.146 0.261
Eu 0.754 0.892 0.746
Eu 0.332 0.538 0.303
Eu 0.519 0.166 0.672
Eu 0.117 0.308 0.184
Eu 0.276 0.929 0.625
Eu 0.989 0.618 0.819
Eu 0.986 0.112 0.843
Eu 0.919 0.544 0.110
Eu 0.044 0.204 0.553
Eu 0.250 0.392 0.746
Eu 0.514 0.654 0.697
Yb has 11 or 12 neighbours at 3.64–4.21 Å; Sm has 11 or 12 neighbours at 3.64–4.22 Å; Eu has 8 to 14 neighbours at 3.64–4.59 Å (uncounted ones from 4.43).
Volume 40.67 Å³/atom. Energy +22.3 meV/atom.

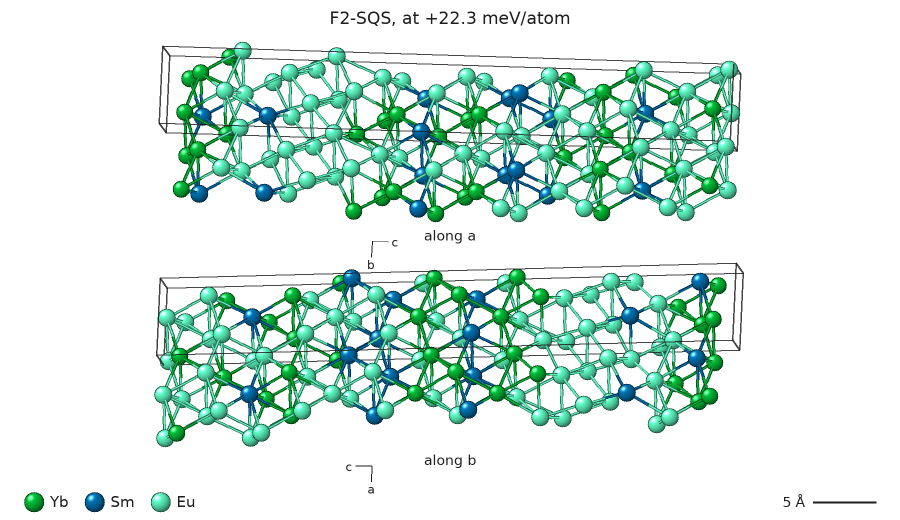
F2-SQS, at +22.3 meV/atom, seen along a (above) and along b (below), with its conventional cell outlined.

## Framework F3

Framework F3 was taken from state S4374. In its cell of 54 atoms, Sm, Eu and Yb share sites, which gives 1031615430415877967660 arrangements. With the shared sites taken as alike it has space group Im-3m, and 108 symmetry operations map the cell on itself. 2088 distinct ones were relaxed. A lattice cluster expansion proposed most of them, by importance sampling, but every energy is the potential's own.

At 300 K, kT = 0.02585 eV. For F3, the 10 largest terms g exp(−ΔE/kT), with ΔE in eV for the cell of 54 atoms above its lowest ordering, and g the number of arrangements that an ordering stands for:
2.882e+16 × exp(−0.2384/0.02585) = 2.848e+12
1.214e+17 × exp(−0.2866/0.02585) = 1.858e+12
5.275e+16 × exp(−0.2664/0.02585) = 1.767e+12
7.785e+16 × exp(−0.2811/0.02585) = 1.477e+12
7.059e+16 × exp(−0.2788/0.02585) = 1.462e+12
1.868e+16 × exp(−0.2445/0.02585) = 1.461e+12
1.532e+17 × exp(−0.3003/0.02585) = 1.382e+12
1.489e+17 × exp(−0.3012/0.02585) = 1.299e+12
1.91e+17 × exp(−0.3088/0.02585) = 1.241e+12
1.11e+17 × exp(−0.2973/0.02585) = 1.126e+12
The other 2078 orderings add 9.752e+13.
Z = 1.134e+14, so F = −kT ln Z = -0.8366 eV for the cell, or -15.49 meV/atom. The mean ΔE is 0.3194 eV, so S = ln Z + ⟨ΔE⟩/kT = 32.362 + 12.355 = 44.717 k for the cell, against ln 1031615430415877967660 = 48.386 k for a random arrangement.

At 900 K, kT = 0.07756 eV. For F3, the 10 largest terms g exp(−ΔE/kT), with ΔE in eV for the cell of 54 atoms above its lowest ordering, and g the number of arrangements that an ordering stands for:
7.056e+17 × exp(−0.3564/0.07756) = 7.126e+15
9.707e+17 × exp(−0.3856/0.07756) = 6.726e+15
9.86e+17 × exp(−0.3909/0.07756) = 6.381e+15
1.219e+18 × exp(−0.4094/0.07756) = 6.216e+15
9.877e+17 × exp(−0.3942/0.07756) = 6.126e+15
6.634e+17 × exp(−0.3637/0.07756) = 6.098e+15
1.149e+18 × exp(−0.4116/0.07756) = 5.691e+15
9.754e+17 × exp(−0.3999/0.07756) = 5.623e+15
4.416e+17 × exp(−0.3390/0.07756) = 5.584e+15
5.675e+17 × exp(−0.3613/0.07756) = 5.383e+15
The other 2078 orderings add 2.308e+18.
Z = 2.369e+18, so F = −kT ln Z = -3.2813 eV for the cell, or -60.77 meV/atom. The mean ΔE is 0.4464 eV, so S = ln Z + ⟨ΔE⟩/kT = 42.309 + 5.756 = 48.065 k for the cell, against ln 1031615430415877967660 = 48.386 k for a random arrangement.

For F3 against temperature: the mean energy and the free energy of the arrangements (meV/atom above the lowest state, without vibrations), their entropy and heat capacity (k per atom), the lowest ordering's share, and the Warren–Cowley parameters of nearest shared sites (Sm-Eu, Sm-Yb, Eu-Yb), which are negative where unlike neighbours are commoner than by chance. Where the atoms' sizes differ much, that shell can miss the longer bonds, and since the parameters are normalised by the overall composition they can then pass their usual bounds. An ordering's symmetry copies count as arrangements here. A random arrangement's entropy is 0.896 k per atom.
100 K: E +21.4, F +16.6, S 0.556, C 0.107, lowest under 0.05%, α 0.46 -0.01 -0.19; 100% rests on samples worth 1 independent ones
200 K: E +23.8, F +11.1, S 0.738, C 0.307, lowest under 0.05%, α 0.32 -0.04 -0.13; 100% rests on samples worth 36 independent ones
300 K: E +25.7, F +4.2, S 0.828, C 0.148, lowest under 0.05%, α 0.21 -0.05 -0.08; 100% rests on samples worth 180 independent ones
450 K: E +26.9, F -6.8, S 0.869, C 0.062, lowest under 0.05%, α 0.13 -0.05 -0.06; 100% rests on samples worth 452 independent ones
600 K: E +27.5, F -18.1, S 0.882, C 0.032, lowest under 0.05%, α 0.09 -0.04 -0.05; 100% rests on samples worth 629 independent ones
750 K: E +27.8, F -29.5, S 0.887, C 0.019, lowest under 0.05%, α 0.06 -0.04 -0.04; 100% rests on samples worth 702 independent ones
900 K: E +28.0, F -41.0, S 0.890, C 0.013, lowest under 0.05%, α 0.05 -0.04 -0.04; 100% rests on samples worth 726 independent ones
1050 K: E +28.1, F -52.5, S 0.892, C 0.009, lowest under 0.05%, α 0.04 -0.04 -0.04; 100% rests on samples worth 729 independent ones
1200 K: E +28.2, F -64.1, S 0.893, C 0.007, lowest under 0.05%, α 0.03 -0.03 -0.03; 100% rests on samples worth 724 independent ones
1500 K: E +28.4, F -87.2, S 0.894, C 0.004, lowest under 0.05%, α 0.02 -0.03 -0.03; 100% rests on samples worth 708 independent ones
1800 K: E +28.5, F -110.3, S 0.895, C 0.003, lowest under 0.05%, α 0.01 -0.03 -0.03; 100% rests on samples worth 691 independent ones

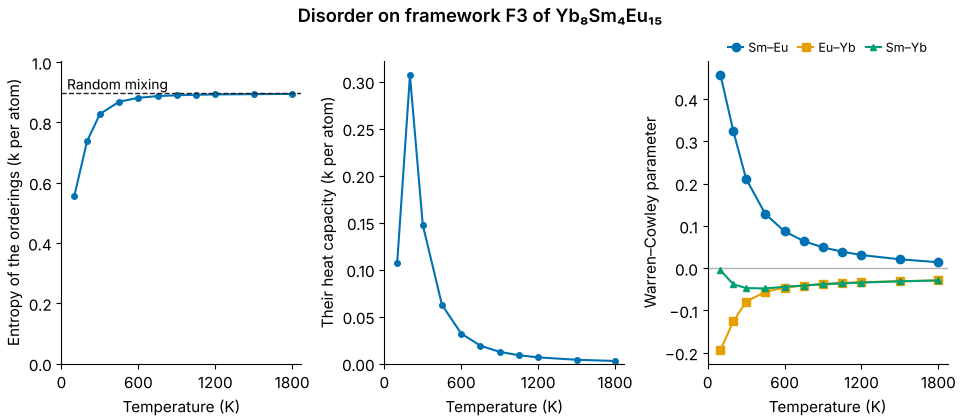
The orderings of framework F3 in equilibrium, without vibrations. Their entropy is 0.828 k per atom at 300 K and 0.890 at 900 K, against 0.896 for random mixing. A negative Warren–Cowley parameter means that unlike neighbours are commoner than by chance.

The lowest ordering of F3:
P1; a 12.796, b 12.995, c 14.228, α 75.3, β 85.8, γ 73.8
Yb 0.494 0.253 0.186
Yb 0.911 0.800 0.412
Yb 0.753 0.876 0.910
Yb 0.389 0.056 0.610
Yb 0.870 0.309 0.810
Yb 0.628 0.184 0.716
Yb 0.498 0.500 0.505
Yb 0.657 0.414 0.022
Yb 0.280 0.610 0.722
Yb 0.285 0.859 0.031
Yb 0.516 0.744 0.809
Yb 0.416 0.286 0.936
Yb 0.261 0.367 0.415
Yb 0.159 0.162 0.839
Yb 0.149 0.929 0.506
Yb 0.023 0.236 0.313
Sm 0.828 0.846 0.159
Sm 0.240 0.125 0.091
Sm 0.538 0.989 0.124
Sm 0.994 0.007 0.007
Sm 0.950 0.268 0.062
Sm 0.784 0.108 0.212
Sm 0.709 0.142 0.969
Sm 0.067 0.974 0.251
Eu 0.586 0.707 0.068
Eu 0.742 0.636 0.588
Eu 0.457 0.018 0.871
Eu 0.036 0.474 0.636
Eu 0.117 0.439 0.895
Eu 0.665 0.667 0.328
Eu 0.441 0.781 0.551
Eu 0.050 0.731 0.942
Eu 0.856 0.072 0.474
Eu 0.682 0.913 0.650
Eu 0.812 0.595 0.852
Eu 0.921 0.039 0.747
Eu 0.222 0.891 0.770
Eu 0.204 0.647 0.464
Eu 0.985 0.762 0.676
Eu 0.575 0.462 0.764
Eu 0.095 0.198 0.574
Eu 0.966 0.514 0.373
Eu 0.890 0.555 0.112
Eu 0.365 0.823 0.285
Eu 0.124 0.694 0.202
Eu 0.335 0.328 0.675
Eu 0.555 0.223 0.451
Eu 0.356 0.574 0.980
Eu 0.193 0.400 0.155
Eu 0.317 0.097 0.348
Eu 0.426 0.532 0.246
Eu 0.729 0.379 0.278
Eu 0.793 0.348 0.546
Eu 0.617 0.948 0.381
Yb has 10 to 12 neighbours at 3.62–4.41 Å (uncounted ones from 4.31); Sm has 9 to 12 neighbours at 3.54–4.27 Å (uncounted ones from 4.16); Eu has 12 to 14 neighbours at 3.70–4.52 Å (uncounted ones from 4.41).
Volume 40.70 Å³/atom. Energy +19.7 meV/atom.

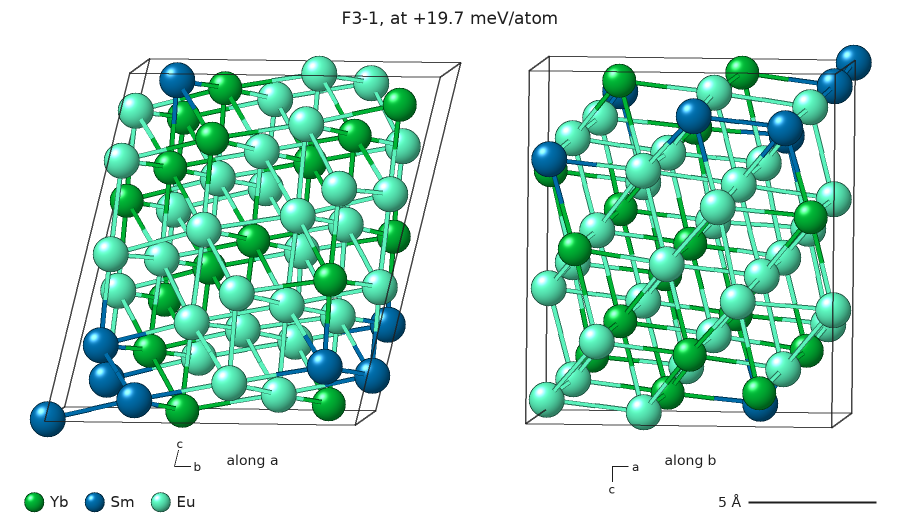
F3-1, at +19.7 meV/atom, seen along a (left) and along b (right), with its conventional cell outlined.

The special quasirandom structure of F3, relaxed:
P1; a 12.866, b 13.032, c 14.239, α 75.2, β 85.4, γ 73.5
Yb 0.832 0.832 0.168
Yb 0.701 0.149 0.963
Yb 0.588 0.705 0.071
Yb 0.462 0.021 0.866
Yb 0.925 0.037 0.741
Yb 0.091 0.197 0.578
Yb 0.128 0.689 0.202
Yb 0.316 0.089 0.355
Yb 0.723 0.389 0.283
Yb 0.795 0.349 0.537
Yb 0.384 0.057 0.609
Yb 0.632 0.185 0.707
Yb 0.504 0.502 0.502
Yb 0.298 0.854 0.035
Yb 0.514 0.745 0.812
Yb 0.412 0.290 0.928
Sm 0.249 0.129 0.096
Sm 0.663 0.669 0.329
Sm 0.444 0.781 0.554
Sm 0.341 0.334 0.670
Sm 0.603 0.942 0.386
Sm 0.476 0.250 0.187
Sm 0.283 0.615 0.713
Sm 0.157 0.924 0.518
Eu 0.541 0.979 0.126
Eu 0.998 0.999 0.001
Eu 0.951 0.277 0.056
Eu 0.774 0.111 0.224
Eu 0.078 0.963 0.259
Eu 0.736 0.629 0.587
Eu 0.041 0.477 0.629
Eu 0.120 0.445 0.885
Eu 0.055 0.722 0.945
Eu 0.857 0.071 0.485
Eu 0.679 0.909 0.645
Eu 0.812 0.593 0.850
Eu 0.222 0.889 0.775
Eu 0.207 0.649 0.461
Eu 0.985 0.762 0.682
Eu 0.570 0.464 0.761
Eu 0.959 0.520 0.369
Eu 0.882 0.558 0.112
Eu 0.373 0.818 0.295
Eu 0.557 0.220 0.446
Eu 0.353 0.573 0.977
Eu 0.186 0.408 0.149
Eu 0.428 0.534 0.242
Eu 0.903 0.799 0.423
Eu 0.757 0.873 0.908
Eu 0.870 0.311 0.796
Eu 0.648 0.421 0.026
Eu 0.259 0.364 0.413
Eu 0.171 0.166 0.834
Eu 0.022 0.239 0.318
Yb has 11 to 14 neighbours at 3.65–4.48 Å (uncounted ones from 4.35); Sm has 10 to 13 neighbours at 3.64–4.45 Å (uncounted ones from 4.30); Eu has 11 to 14 neighbours at 3.68–4.50 Å (uncounted ones from 4.33).
Volume 40.97 Å³/atom. Energy +28.6 meV/atom.

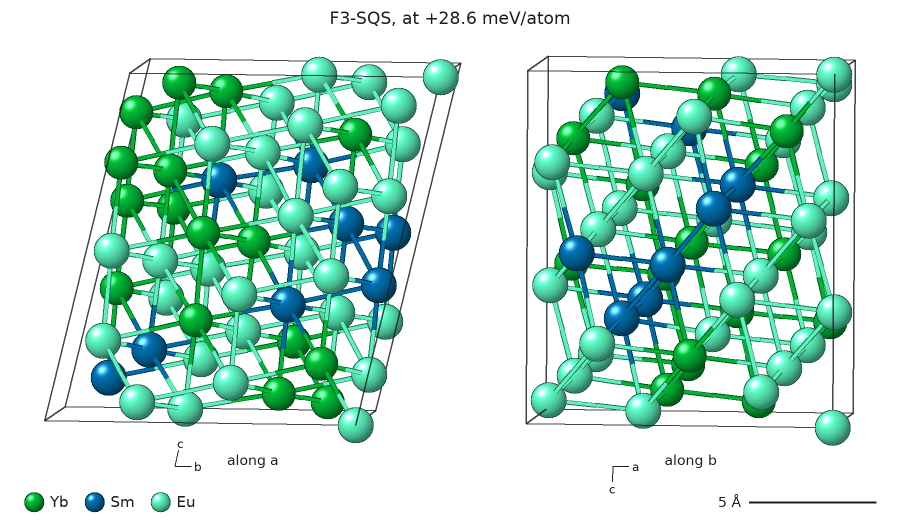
F3-SQS, at +28.6 meV/atom, seen along a (left) and along b (right), with its conventional cell outlined.

## Competing phases

34 phases of these elements were relaxed in the same potential. They are known or predicted structures, some with an element swapped. The lowest mixture of them with the composition Yb8Sm4Eu15, by shares of the atoms, with formation energies in eV per atom:
0.1481 of Sm (P63/mmc), 0.0000
0.5556 of Eu (P63/mmc), 0.0000
0.2963 of Yb (P63/mmc), 0.0000
The mixture's formation energy is 0.0000 and that of the lowest state of Yb8Sm4Eu15 is 0.0212 eV per atom, so the crystal lies 21.2 meV/atom above the mixture at 0 K, without zero-point energy. At 0 K in this potential, Yb8Sm4Eu15 is unstable against decomposition into Sm, Eu and Yb. A competing phase that the list lacks would raise that height.

Other phases, with the space group that each started in, its formation energy in eV per atom and its height in meV per atom above that mixture's plane:
Sm (R-3m) 0.003, +3
Yb (Fm-3m) 0.003, +3
Eu (P63/mmc) 0.003, +3
Sm (P63/mmc) 0.004, +4
Eu (Fm-3m) 0.006, +6
YbEu3 (P63/mmc) 0.007, +7
Sm (Fm-3m) 0.008, +8
Yb3Eu (P63/mmc) 0.013, +13
Yb (Im-3m) 0.015, +15
YbEu (P-6m2) 0.017, +17
YbSm3 (P63/mmc) 0.022, +22
Yb2Sm (R-3m) 0.028, +28
YbSm (P-6m2) 0.031, +31
YbSm3 (Pm-3m) 0.031, +31
YbSm3 (I4/mmm) 0.031, +31
Yb3Sm (P63/mmc) 0.036, +36
Yb3Sm (Pm-3m) 0.041, +41
Yb3Sm (I4/mmm) 0.043, +43
Sm5Eu (Cmmm) 0.052, +52
SmEu (P4/nmm) 0.058, +58
SmEu3 (Imm2) 0.061, +61
SmEu3 (P63/mmc) 0.065, +65
Sm3Eu (P63/mmc) 0.066, +66
Sm2Eu (I4/mmm) 0.067, +67
SmEu3 (I4/mmm) 0.071, +71
SmEu3 (Pm-3m) 0.071, +71
SmEu2 (I4/mmm) 0.072, +72
Sm3Eu (I4/mmm) 0.075, +75
Sm3Eu (Pm-3m) 0.076, +76
SmEu (P-6m2) 0.080, +80

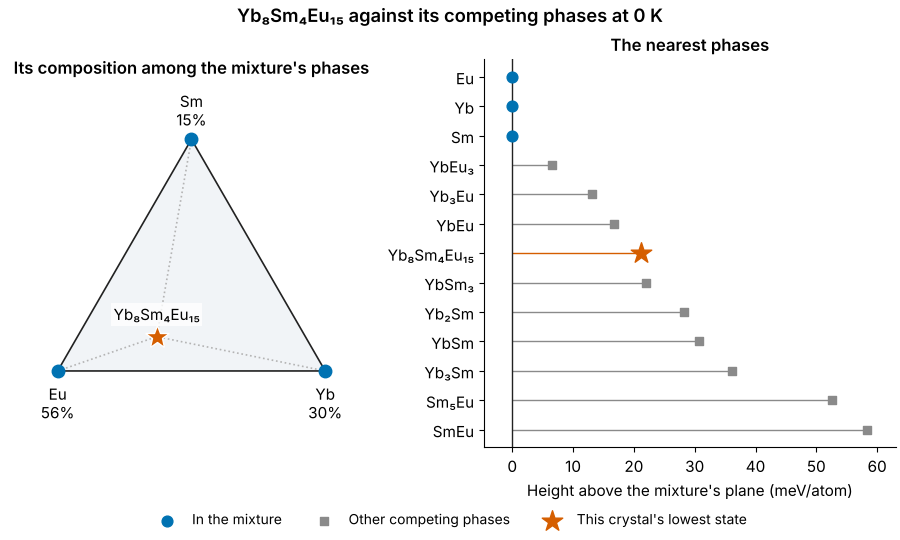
At 0 K the lowest state of Yb8Sm4Eu15 lies 21.2 meV/atom above the lowest mixture of the competing phases that were tried, which by shares of the atoms is 56% Eu, 30% Yb and 15% Sm. On the right, the lowest form of each nearby phase is set against a plane through the mixture's energies.

## The polymorphs against temperature

A polymorph is one ordered structure, or one framework with all its orderings, and states of nearly the same structure count as one. Its free energy is its static energy, with the free energy of its own orderings if it has any, plus harmonic vibrations, which for a framework are interpolated between those of up to three orderings. The symmetry copies of a framework's lowest ordering don't count as entropy in it. Polymorphs don't mix: at each temperature the crystal takes the one of lowest free energy. The harmonic estimate flatters floppy frameworks, above all when hot, and knows nothing of melting. Orderings are worked out for only a few frameworks at most, so any other polymorph has no entropy of mixing, and its free energy is an upper bound.

The polymorphs in order of free energy at 300 K, with the space group (at a tolerance of its own, so it can differ from the other tables') and the volume in Å³/atom of the lowest state, and the energy in meV per atom above the products: static, and then the free energy at 100, 300, 600 and 900 K:
F1, Cm, 40.26: +21.2; +17.3, +7.0, -13.2, -36.6 (orderings of one framework)
F2, P1, 40.48: +24.2; +22.3, +13.2, -5.1, -27.4 (orderings of one framework)
F3, P1, 40.70: +41.0; +36.4, +20.6, -7.1, -35.3 (orderings of one framework)
S4972, P1, 41.24: +65.3; +65.6, +66.0, +66.6, +67.2 (vibrations borrowed from the most alike state)
S4973, P1, 40.80: +67.5; +67.7, +68.1, +68.7, +69.3 (vibrations borrowed from the most alike state)
S4975, P1, 41.18: +73.7; +73.9, +74.3, +74.9, +75.5 (vibrations borrowed from the most alike state)
S4976, P1, 41.15: +79.7; +80.0, +80.7, +81.6, +82.6 (vibrations borrowed from the most alike state)
S4977, P1, 41.25: +80.2; +80.6, +81.2, +82.2, +83.1 (vibrations borrowed from the most alike state)
S4978, P1, 41.54: +81.0; +81.2, +81.6, +82.2, +82.8 (vibrations borrowed from the most alike state)
S4979, P1, 41.26: +81.0; +81.2, +81.7, +82.4, +83.1 (vibrations borrowed from the most alike state)
S4980, P1, 41.49: +82.0; +82.2, +82.6, +83.2, +83.8 (vibrations borrowed from the most alike state)
S4981, P42/n, 41.09: +82.2; +82.5, +83.1, +84.1, +85.1 (vibrations borrowed from the most alike state)

Would Yb8Sm4Eu15 split into other compounds? At each temperature in K, its lowest polymorph, that polymorph's free energy in meV per atom above the products', so that it splits where this is positive, and the reaction:
0 (static): S1, +21.2; Yb8Sm4Eu15 → 4 Sm + 15 Eu + 8 Yb
100: F1, +17.3; Yb8Sm4Eu15 → 4 Sm + 15 Eu + 8 Yb
200: F1, +12.3; Yb8Sm4Eu15 → 4 Sm + 15 Eu + 8 Yb
300: F1, +7.0; Yb8Sm4Eu15 → 4 Sm + 15 Eu + 8 Yb
450: F1, -2.3; Yb8Sm4Eu15 → 4 Sm + 15 Eu + 8 Yb
600: F1, -13.2; Yb8Sm4Eu15 → 4 Sm + 15 Eu + 8 Yb
750: F1, -24.7; Yb8Sm4Eu15 → 4 Sm + 15 Eu + 8 Yb
900: F1, -36.6; Yb8Sm4Eu15 → 4 Sm + 15 Eu + 8 Yb

In this potential, at 100, 200 and 300 K Yb8Sm4Eu15 is unstable, and would split into Eu, Sm and Yb; at 450 K it is within 5 meV/atom of Eu, Sm and Yb, which is taken as too close to call; at 600, 750 and 900 K it would not split into Eu, Sm and Yb. The products are the lowest mixture of the competing phases at each temperature, as ordered harmonic solids or ideal gases at 1 bar. There are no liquids, so a temperature at which a gas appears is rough. They form no solid solutions, which flatters a hot crystal. Nothing here says how fast it would split.

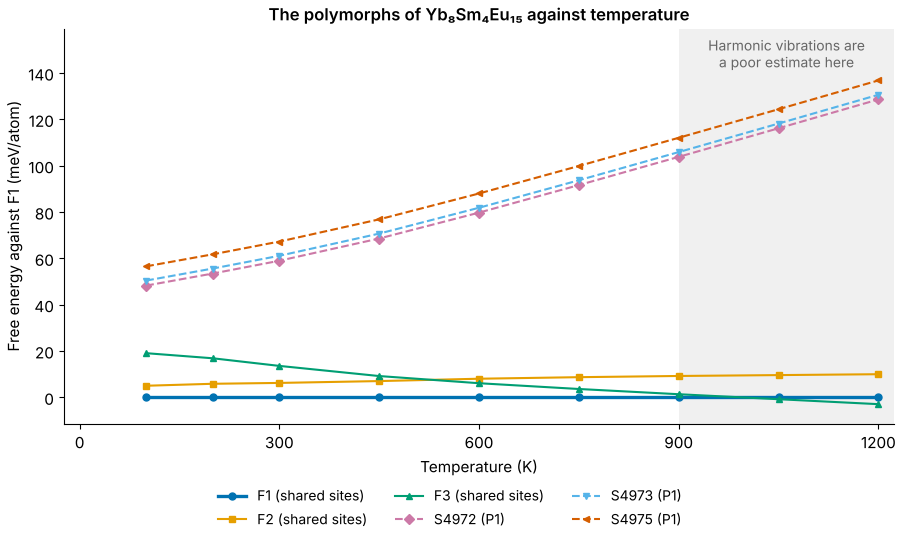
The free energies of the 6 polymorphs that come nearest to the lowest at some temperature up to 900 K, each with harmonic vibrations and any orderings of its own. The lowest is F1 from 100 to 900 K. The next is F2 at 300 K, 6.2 meV/atom higher, and F3 at 900 K, 1.3 meV/atom higher. Dashed lines are rough: S4972, S4973 and S4975 have a like state's vibrations.

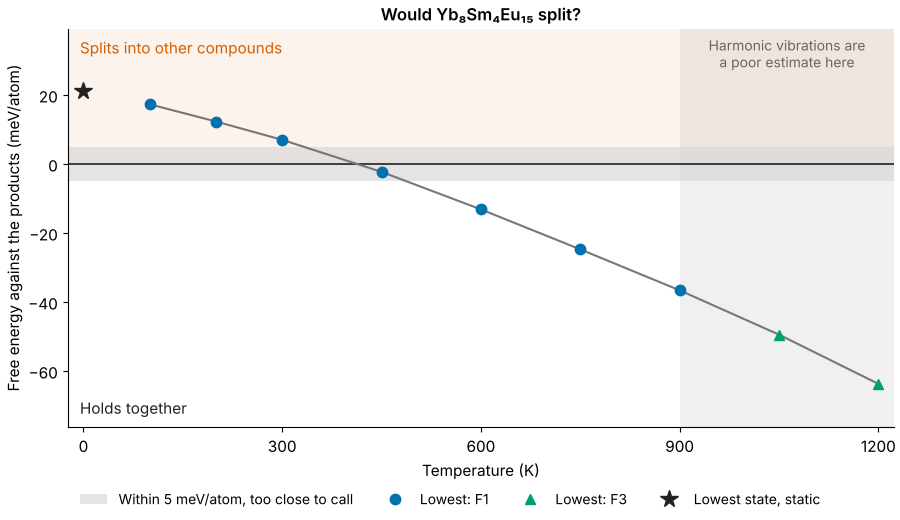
The free energy of the lowest polymorph against the lowest products at each temperature, in the learned potential with harmonic vibrations on both sides. It lies at +7.0 meV/atom at 300 K and -36.6 at 900 K. The products are Eu, Sm and Yb at 300 K, and the same at 900 K. They form no solid solutions, and nothing is allowed to melt.
